# Raman spectrum: Ba12Zr2Ti2Si3Ge3Pb2O36, polymorph F1

The nominal charges in Ba12Zr2Ti2Si3Ge3Pb2O36 are Ba +2, Zr +4, Ti +4, Si +4, Ge +4, Pb +4 and O -2.

The state of this polymorph that was run is F1-1.

## The Raman tensors

A vibration scatters light if it changes the polarisability. The modes are from r²SCAN+rVV10. Third-order perturbation theory in r²SCAN, in our DFT code, gives how a shift of each atom changes the cell's polarisability. It also gives an estimate of its own error.

It returned these slopes of the polarisability in Å², for a shift of each atom along each axis, and 0.0534 Å² as its estimate of any one's error. They were then made to sum to zero over the atoms, and averaged over the symmetry.

| Atom | Shift | xx | yy | zz | yz | xz | xy |
| --- | --- | --- | --- | --- | --- | --- | --- |
| O1 | x | -3.2671 | -1.3736 | -1.4243 | 1.0782 | -1.1444 | 1.2871 |
| O1 | y | 2.3907 | 8.8892 | 3.1243 | -1.6100 | 0.7974 | -1.2109 |
| O1 | z | -3.4158 | -4.3254 | -6.2711 | 1.2686 | -1.0236 | 0.5411 |
| O2 | x | -0.4944 | 0.1326 | 2.4202 | 1.8235 | -0.4184 | -0.6187 |
| O2 | y | 1.4750 | 2.0345 | -1.4475 | -1.2746 | 1.7181 | 1.0020 |
| O2 | z | 1.8365 | -0.0424 | -2.6383 | -2.6918 | 2.1793 | 2.8954 |
| O3 | x | -3.9322 | -2.6813 | -3.1694 | -2.0137 | -0.7156 | -1.0238 |
| O3 | y | -2.6339 | -2.8875 | -1.3361 | 0.4893 | -0.6341 | -1.1378 |
| O3 | z | -2.0684 | -1.7769 | -4.4965 | -0.3663 | -1.2842 | -0.2738 |
| O4 | x | -2.6365 | 1.4317 | 2.6938 | 1.0262 | 0.9737 | -2.9577 |
| O4 | y | -2.0501 | 0.6060 | 1.5967 | 0.8330 | -0.5713 | -1.1343 |
| O4 | z | 0.1014 | -0.8318 | -0.5768 | 0.1793 | 0.0942 | 0.1696 |
| O5 | x | 7.6248 | 2.5742 | 3.0979 | 0.6274 | -1.5317 | -1.2466 |
| O5 | y | -5.6374 | -10.2307 | -4.6898 | -2.1442 | 0.5371 | -0.2887 |
| O5 | z | -5.4522 | -5.6673 | -9.3046 | -2.3946 | 1.5825 | -0.1671 |
| O6 | x | 4.8967 | 1.9780 | 3.8388 | -0.8203 | 2.4180 | -0.2513 |
| O6 | y | -3.1781 | -3.0995 | -3.4890 | 3.3195 | -1.1432 | -0.2978 |
| O6 | z | 4.0161 | 3.6886 | 7.2910 | -2.6323 | 3.1443 | 0.2619 |
| O7 | x | 8.2176 | 2.3116 | 2.7929 | -0.1269 | 1.7470 | -1.4620 |
| O7 | y | -6.0259 | -10.8056 | -4.5748 | 1.8706 | -0.1451 | -0.1688 |
| O7 | z | 5.7546 | 5.4758 | 9.7726 | -1.6273 | 1.1491 | 0.3025 |
| O8 | x | 2.2820 | 1.3347 | 2.2852 | 0.4869 | -1.2360 | 0.1382 |
| O8 | y | -1.5674 | -0.4682 | -0.7826 | -1.7096 | 0.2189 | -0.8261 |
| O8 | z | -2.2654 | -2.1582 | -3.1674 | -1.0753 | 1.7802 | -0.9452 |
| O9 | x | -4.3942 | -2.6929 | -3.5349 | 1.7648 | 0.9730 | -0.5197 |
| O9 | y | -2.5451 | -2.7819 | -1.9368 | -0.4000 | 0.7615 | -0.7803 |
| O9 | z | 2.0551 | 1.5462 | 4.4767 | -0.3168 | -1.4248 | -0.1041 |
| O10 | x | -0.7943 | 2.2552 | 3.5847 | -0.9158 | -0.6944 | -2.3129 |
| O10 | y | -0.9219 | 2.2205 | 2.2711 | -0.5043 | 0.4607 | -0.3486 |
| O10 | z | -0.1423 | 0.9851 | 0.5515 | 0.5439 | 0.5044 | -0.0619 |
| O11 | x | -1.5641 | -0.6786 | 0.1277 | -0.5785 | 0.4237 | 0.3708 |
| O11 | y | 1.3274 | 6.8468 | 1.9073 | 0.4653 | -0.7471 | -0.9145 |
| O11 | z | 1.5555 | 2.1099 | 3.1403 | 0.3803 | -0.3602 | -0.0128 |
| O12 | x | -1.3307 | -0.5679 | 1.8252 | -1.6471 | 0.2071 | -0.4731 |
| O12 | y | 1.5303 | 2.5248 | -0.7504 | 0.7064 | -1.7078 | 0.5282 |
| O12 | z | -2.5232 | -1.1019 | 0.8432 | -2.1854 | 1.8609 | -2.6693 |
| O13 | x | -4.3169 | -3.8926 | -3.6077 | 1.2296 | 0.7673 | -0.4231 |
| O13 | y | 2.2687 | 4.2899 | 3.5912 | -2.5710 | -1.4107 | -0.3335 |
| O13 | z | -4.3766 | -6.7788 | -6.1801 | 2.1164 | 1.1868 | 0.0595 |
| O14 | x | 4.0993 | 0.3302 | 0.9666 | -5.1051 | -0.5615 | 0.3817 |
| O14 | y | -2.4776 | -4.9984 | -2.5644 | 2.1895 | -2.5925 | -1.0071 |
| O14 | z | -5.4492 | -5.3991 | -6.5152 | 2.4834 | -0.7503 | -1.3927 |
| O15 | x | 10.3782 | 6.7732 | 7.5324 | 1.5115 | 2.8871 | 2.4567 |
| O15 | y | 6.8096 | 7.8007 | 5.9575 | 1.2706 | 2.1638 | 1.1583 |
| O15 | z | 0.4970 | 0.0795 | -4.7225 | 0.8057 | 0.9852 | 1.4272 |
| O16 | x | -10.2025 | -7.1279 | -7.7316 | -1.7026 | -3.4741 | -2.2585 |
| O16 | y | -6.8457 | -7.1353 | -5.6797 | -1.3027 | -2.0468 | -1.3716 |
| O16 | z | -0.8066 | 0.1017 | 4.9691 | -0.7091 | -0.9487 | -1.3650 |
| O17 | x | -4.0268 | -0.0731 | -1.1140 | 5.0286 | 0.7189 | -0.1658 |
| O17 | y | 2.6649 | 5.1115 | 2.6150 | -2.4162 | 2.4889 | 1.0544 |
| O17 | z | 5.5768 | 5.2099 | 6.5207 | -2.4121 | 0.4843 | 1.2470 |
| O18 | x | 4.6622 | 4.3523 | 3.8398 | -1.2627 | -1.0680 | 0.4889 |
| O18 | y | -2.3432 | -4.9833 | -4.4500 | 3.3671 | 1.0955 | 0.7754 |
| O18 | z | 4.4609 | 7.7978 | 7.4535 | -2.7058 | -0.8442 | -0.2268 |
| O19 | x | 0.3241 | -0.0709 | -2.3274 | 1.8089 | -0.5205 | 0.5576 |
| O19 | y | -1.3511 | -1.6778 | 1.6570 | -1.1774 | 1.9398 | -1.0778 |
| O19 | z | 1.7868 | 0.1180 | -2.9790 | 2.7607 | -2.3389 | 2.9863 |
| O20 | x | 3.1622 | 1.5517 | 1.2577 | 0.9430 | -1.1117 | -1.2407 |
| O20 | y | -2.3065 | -8.8326 | -3.0960 | -1.8279 | 0.7792 | 1.2662 |
| O20 | z | -3.2915 | -4.2662 | -6.2229 | -1.3308 | 0.9500 | 0.4423 |
| O21 | x | 2.5456 | -1.8716 | -3.0542 | 0.8853 | 0.7501 | 2.8332 |
| O21 | y | 2.1070 | -0.8534 | -1.7730 | 0.8590 | -0.5820 | 0.9182 |
| O21 | z | 0.1316 | -0.7168 | -0.3389 | -0.3640 | -0.0540 | 0.0516 |
| O22 | x | 4.4266 | 2.7742 | 2.9810 | -1.9009 | -0.8820 | 0.9893 |
| O22 | y | 2.5970 | 2.4981 | 1.6402 | 0.2688 | -0.5957 | 1.0860 |
| O22 | z | -2.3280 | -1.5781 | -4.3674 | 0.4457 | 1.1887 | -0.1082 |
| O23 | x | -4.7636 | -2.1583 | -3.8756 | -0.9166 | 2.4204 | 0.3345 |
| O23 | y | 3.1447 | 2.9364 | 3.2774 | 3.2475 | -1.1227 | 0.2293 |
| O23 | z | 4.0043 | 3.8103 | 7.1107 | 2.4172 | -3.0748 | 0.2611 |
| O24 | x | -7.9662 | -2.4901 | -3.0527 | 0.6818 | -1.6098 | 1.3193 |
| O24 | y | 5.7514 | 10.4847 | 4.7624 | -2.1820 | 0.5978 | 0.3282 |
| O24 | z | -5.0807 | -5.2556 | -9.2294 | 2.6441 | -1.6622 | 0.0293 |
| O25 | x | -4.9042 | -2.0959 | -4.1255 | 0.9656 | -2.3839 | 0.2043 |
| O25 | y | 3.2533 | 3.0367 | 3.7008 | -3.2906 | 1.2678 | 0.4641 |
| O25 | z | -3.9862 | -3.8060 | -7.1044 | 2.7292 | -3.2261 | -0.1944 |
| O26 | x | -7.6310 | -2.3069 | -3.1314 | -0.6960 | 1.5321 | 1.1697 |
| O26 | y | 5.3720 | 10.0477 | 4.7908 | 2.1710 | -0.5200 | 0.4489 |
| O26 | z | 5.2474 | 5.4704 | 9.6061 | 2.7461 | -1.7017 | -0.0067 |
| O27 | x | 2.0268 | -1.9137 | -3.0130 | -0.8260 | -0.6190 | 2.5419 |
| O27 | y | 1.8332 | -0.6952 | -1.5834 | -0.7058 | 0.6002 | 0.6983 |
| O27 | z | 0.1977 | 0.8282 | 0.3547 | -0.1069 | -0.1717 | -0.0711 |
| O28 | x | 4.1817 | 2.8740 | 3.0972 | 1.9994 | 0.7890 | 1.2915 |
| O28 | y | 2.8003 | 2.5277 | 1.2415 | -0.5613 | 0.5222 | 1.2659 |
| O28 | z | 2.0553 | 1.5104 | 4.2978 | 0.3526 | 1.0136 | 0.1146 |
| O29 | x | 0.5296 | 0.0795 | -2.2765 | -1.8187 | 0.5868 | 0.3934 |
| O29 | y | -1.3451 | -2.1819 | 1.3697 | 1.2843 | -1.8696 | -0.7229 |
| O29 | z | -1.8096 | -0.2645 | 2.4830 | 2.6220 | -2.3098 | -2.6581 |
| O30 | x | 3.3097 | 1.5688 | 1.4619 | -0.9454 | 1.1135 | -1.2290 |
| O30 | y | -2.4451 | -8.7293 | -3.2801 | 1.5355 | -0.6830 | 1.2764 |
| O30 | z | 3.3361 | 4.1919 | 6.2554 | -1.0384 | 0.9306 | -0.4075 |
| O31 | x | -4.1293 | -0.2462 | -1.5501 | -4.9099 | -0.2246 | -0.2535 |
| O31 | y | 2.5763 | 4.3671 | 2.8179 | 2.8922 | -2.6819 | 1.1618 |
| O31 | z | -4.6664 | -4.2161 | -6.1316 | -3.0269 | 0.9076 | -1.3595 |
| O32 | x | 4.7483 | 4.5320 | 3.5163 | 1.6804 | 0.0913 | 0.0659 |
| O32 | y | -2.6737 | -4.7660 | -3.7606 | -3.9839 | -0.6706 | 1.4054 |
| O32 | z | -6.1118 | -8.5296 | -7.3993 | -2.8763 | -0.8138 | 0.3080 |
| O33 | x | 10.1554 | 6.1016 | 7.9390 | -0.9371 | -3.5050 | 1.8659 |
| O33 | y | 6.8334 | 6.7330 | 6.2169 | -0.9663 | -2.6204 | 0.5994 |
| O33 | z | -0.0916 | -0.1608 | 4.9035 | 0.6809 | 0.8899 | -1.4041 |
| O34 | x | -11.2372 | -6.6090 | -8.2404 | 0.7096 | 3.4990 | -2.1258 |
| O34 | y | -7.1737 | -7.1221 | -6.1512 | 0.7781 | 2.3646 | -1.1417 |
| O34 | z | 0.6308 | 0.3125 | -4.5397 | -0.7833 | -0.9963 | 1.4964 |
| O35 | x | -4.7152 | -4.5433 | -3.7097 | -1.8619 | -0.2378 | -0.0722 |
| O35 | y | 2.6371 | 4.4291 | 3.9463 | 3.6093 | 0.5411 | -1.4634 |
| O35 | z | 5.8010 | 7.9933 | 7.8102 | 2.9943 | 0.6065 | -0.5567 |
| O36 | x | 4.2578 | 0.2829 | 1.4200 | 5.1621 | 0.1023 | 0.2678 |
| O36 | y | -2.5582 | -4.7433 | -2.9752 | -2.7213 | 2.6566 | -1.0251 |
| O36 | z | 4.7061 | 4.3518 | 6.4172 | 2.9218 | -0.9845 | 1.2644 |
| Si1 | x | -0.8007 | 0.3400 | 0.0961 | 8.6552 | 0.7153 | -0.0185 |
| Si1 | y | 0.0077 | 0.7571 | 0.2826 | -3.4877 | 5.0310 | 0.1695 |
| Si1 | z | 2.7923 | 2.0888 | 2.9482 | 0.7709 | -0.3187 | 1.5792 |
| Si2 | x | 1.3709 | -1.5877 | -4.8413 | 1.9845 | -0.4249 | 2.6603 |
| Si2 | y | 0.7001 | -2.8576 | -0.2511 | -0.9937 | 0.8160 | 1.0050 |
| Si2 | z | 1.4456 | -2.4582 | -2.4472 | 3.4864 | -1.8471 | 2.5240 |
| Si3 | x | 0.2597 | -0.2703 | 0.2715 | -8.8833 | -0.5374 | -0.3374 |
| Si3 | y | 0.0951 | -0.0857 | 0.2782 | 3.8145 | -5.0584 | -0.4217 |
| Si3 | z | -2.3521 | -1.6968 | -2.9584 | -0.7335 | 0.4710 | -1.2627 |
| Ti1 | x | 0.8516 | 0.4585 | 0.2820 | 1.5665 | 8.2558 | 0.3384 |
| Ti1 | y | 0.0469 | -0.0364 | -0.8597 | 7.6351 | 0.8771 | 0.1901 |
| Ti1 | z | 13.1935 | 12.2908 | 11.9600 | -0.7600 | 0.4941 | 1.9544 |
| Ti2 | x | 0.0530 | 0.0993 | 0.2561 | -1.6257 | -8.3738 | -0.0567 |
| Ti2 | y | 0.7194 | 0.1351 | 0.1762 | -7.9395 | -0.7624 | 0.0616 |
| Ti2 | z | -14.0131 | -13.0219 | -13.3197 | -0.5519 | 0.1802 | -2.0475 |
| Ge1 | x | 1.7346 | -1.3606 | -5.1158 | -2.4732 | 0.2838 | 3.5699 |
| Ge1 | y | 3.2378 | 0.5011 | 2.3605 | 1.2978 | -0.7938 | 1.3588 |
| Ge1 | z | 0.0346 | 4.4770 | 4.2180 | 5.2784 | -2.7821 | -2.8909 |
| Ge2 | x | -1.8629 | 1.2534 | 5.2893 | -2.3164 | 0.3771 | -3.6164 |
| Ge2 | y | -3.2804 | -0.4153 | -2.4101 | 1.5872 | -0.8974 | -1.2824 |
| Ge2 | z | -0.1240 | 4.2182 | 4.1976 | -4.9046 | 2.6697 | -2.8373 |
| Ge3 | x | -1.6105 | 1.3943 | 5.2241 | 2.2371 | -0.3663 | -3.3923 |
| Ge3 | y | -3.3544 | -0.3163 | -2.3697 | -1.3593 | 0.8091 | -1.5156 |
| Ge3 | z | -0.0952 | -4.2493 | -4.3075 | -5.6108 | 3.0174 | 2.7060 |
| Zr1 | x | 0.0237 | -0.0015 | 0.2908 | -1.1057 | -1.9227 | 0.5404 |
| Zr1 | y | 0.8601 | 1.6792 | 0.5579 | -0.2522 | 4.6268 | -0.4519 |
| Zr1 | z | 1.8438 | 5.4075 | -0.2592 | 0.5357 | -0.2965 | 1.4792 |
| Zr2 | x | 0.9276 | 0.6940 | 0.3211 | 1.1894 | 1.6232 | 0.1872 |
| Zr2 | y | 0.1080 | 0.1671 | 0.4406 | -0.1723 | -4.1200 | 0.5751 |
| Zr2 | z | -2.5546 | -5.6340 | -1.2806 | -0.0149 | 0.4184 | -1.3822 |
| Ba1 | x | -0.4139 | -0.2634 | 0.9013 | -0.8032 | 0.1996 | -0.0694 |
| Ba1 | y | -1.2173 | -0.9170 | -1.1304 | 0.9438 | -0.6101 | 0.1440 |
| Ba1 | z | 1.9181 | 1.9027 | 2.7019 | -0.6595 | 1.2371 | -0.4377 |
| Ba2 | x | 0.2756 | 1.0333 | 1.9362 | 0.6466 | -0.3957 | -0.4184 |
| Ba2 | y | 0.2672 | -0.6903 | -1.0554 | -0.8030 | -0.1567 | 1.0991 |
| Ba2 | z | -0.7513 | 0.3182 | 2.5298 | -0.2865 | 1.1239 | -2.0369 |
| Ba3 | x | -0.7656 | -0.2504 | 0.8596 | 0.7908 | -0.3735 | -0.2178 |
| Ba3 | y | -0.9629 | -0.9941 | -0.8921 | -0.6960 | 0.4884 | 0.1560 |
| Ba3 | z | -1.8802 | -1.6159 | -2.4920 | -0.8458 | 1.2043 | 0.3390 |
| Ba4 | x | 0.6658 | 1.0697 | 1.9273 | -0.7545 | 0.5202 | -0.1464 |
| Ba4 | y | 0.0767 | -0.5625 | -1.1641 | 0.6307 | 0.2869 | 1.3696 |
| Ba4 | z | 1.0070 | -0.1816 | -2.2032 | -0.6305 | 1.4464 | 2.0587 |
| Ba5 | x | 0.4342 | 0.3080 | 0.8767 | -0.3759 | -0.4700 | 1.4695 |
| Ba5 | y | 1.1248 | -0.8076 | 0.8223 | 0.0012 | 1.5144 | -0.5733 |
| Ba5 | z | 0.5853 | -1.3397 | -0.6561 | -0.1055 | 0.7592 | 0.2027 |
| Ba6 | x | -0.8255 | -0.5610 | -0.7557 | 0.4730 | 0.5703 | -1.5804 |
| Ba6 | y | -1.0441 | 1.0196 | -0.7830 | -0.3048 | -1.3768 | 0.5862 |
| Ba6 | z | -0.6112 | 1.0744 | 0.2506 | 0.1758 | -0.7971 | -0.1656 |
| Ba7 | x | -0.4357 | -1.1647 | -1.9401 | 0.7630 | -0.5228 | 0.3463 |
| Ba7 | y | -0.1199 | 0.5083 | 0.9005 | -0.5750 | -0.1660 | -1.3560 |
| Ba7 | z | -0.9583 | 0.1838 | 2.3233 | 0.3983 | -1.0982 | -2.0626 |
| Ba8 | x | 0.7011 | 0.2226 | -0.6583 | -0.8289 | 0.2563 | 0.2412 |
| Ba8 | y | 0.9897 | 0.8646 | 0.9970 | 0.6387 | -0.5204 | -0.2039 |
| Ba8 | z | 2.0028 | 1.7074 | 2.7392 | 0.8393 | -1.1578 | -0.3664 |
| Ba9 | x | -0.5713 | -1.0271 | -1.8187 | -0.6696 | 0.2920 | 0.1439 |
| Ba9 | y | -0.4685 | 0.7135 | 0.9171 | 0.8483 | 0.0738 | -1.2399 |
| Ba9 | z | 0.7473 | -0.2072 | -2.3931 | 0.1768 | -0.9859 | 1.9353 |
| Ba10 | x | 0.5204 | 0.3317 | -1.0686 | 0.7858 | -0.1795 | 0.1117 |
| Ba10 | y | 1.3281 | 1.0181 | 1.1303 | -0.7049 | 0.5310 | 0.0897 |
| Ba10 | z | -1.8865 | -1.6517 | -2.5478 | 0.7150 | -1.1977 | 0.3609 |
| Ba11 | x | 0.5366 | 0.2368 | 0.7605 | 0.5807 | 0.2805 | 1.3026 |
| Ba11 | y | 1.2279 | -0.6399 | 0.8536 | 0.0638 | -1.5502 | -0.7508 |
| Ba11 | z | -0.8950 | 1.2663 | 0.3902 | 0.0021 | 0.7295 | -0.0800 |
| Ba12 | x | -0.5753 | -0.6255 | -1.0003 | -0.6309 | -0.2272 | -1.2619 |
| Ba12 | y | -0.8611 | 0.9630 | -0.5804 | 0.0637 | 1.4857 | 0.7349 |
| Ba12 | z | 0.7304 | -1.4213 | -0.7097 | 0.0721 | -0.8369 | 0.2893 |
| Pb1 | x | -0.3674 | -0.3445 | -0.1239 | 0.2785 | 0.2324 | -0.1854 |
| Pb1 | y | -0.7901 | -0.5401 | -0.1802 | -0.1624 | 0.1649 | -0.2953 |
| Pb1 | z | -0.0522 | -0.3571 | -0.5186 | 0.1648 | -0.0372 | 0.1769 |
| Pb2 | x | 0.3522 | 0.1703 | 0.2905 | 0.0884 | 0.1254 | 0.0666 |
| Pb2 | y | 0.0171 | 0.1438 | -0.2038 | 0.1179 | 0.1403 | 0.1359 |
| Pb2 | z | -0.0127 | 0.1940 | -0.2378 | 0.0390 | 0.1358 | 0.0906 |

Summing over the atoms with a mode's eigenvector, over the roots of the masses, gives its Raman tensor, in Å²/√amu. A degenerate mode has one for each partner.

| cm⁻¹ | Symmetry | xx | yy | zz | yz | xz | xy |
| --- | --- | --- | --- | --- | --- | --- | --- |
| 51.4 | A | 0.044 | -0.016 | -0.065 | 0.081 | 0.040 | 0.067 |
| 54.3 | A | -0.037 | 0.034 | 0.029 | 0.063 | 0.041 | -0.028 |
| 58.7 | A | 0.003 | -0.045 | -0.025 | -0.181 | -0.115 | 0.014 |
| 65.3 | A | -0.022 | 0.112 | 0.073 | -0.002 | -0.004 | -0.016 |
| 66.1 | A | -0.095 | 0.181 | 0.193 | -0.015 | -0.041 | -0.075 |
| 67.9 | A | 0.171 | -0.149 | -0.179 | -0.065 | 0.008 | 0.065 |
| 73.6 | A | 0.052 | -0.065 | -0.036 | 0.023 | -0.017 | 0.000 |
| 76.7 | A | -0.058 | 0.048 | -0.041 | 0.029 | 0.133 | 0.011 |
| 78.6 | A | 0.060 | -0.033 | -0.131 | -0.126 | -0.162 | 0.009 |
| 78.9 | A | 0.075 | 0.007 | 0.057 | 0.066 | 0.142 | 0.031 |
| 79.7 | A | 0.149 | 0.117 | -0.009 | -0.020 | 0.038 | 0.078 |
| 83.0 | A | 0.004 | -0.033 | -0.040 | 0.041 | -0.009 | 0.007 |
| 84.4 | A | 0.045 | 0.016 | -0.004 | -0.012 | 0.027 | 0.023 |
| 85.8 | A | -0.063 | -0.062 | 0.006 | -0.041 | -0.042 | -0.043 |
| 86.2 | A | 0.233 | -0.002 | -0.018 | -0.059 | -0.078 | 0.042 |
| 87.3 | A | 0.046 | 0.090 | 0.059 | 0.006 | 0.035 | 0.044 |
| 88.3 | A | -0.020 | -0.060 | -0.004 | -0.046 | -0.082 | -0.031 |
| 90.1 | A | -0.056 | 0.007 | 0.085 | -0.122 | -0.125 | -0.039 |
| 92.8 | A | 0.023 | -0.028 | 0.003 | 0.008 | 0.030 | 0.018 |
| 95.8 | A | -0.010 | 0.296 | 0.434 | 0.075 | -0.014 | 0.118 |
| 97.1 | A | -0.002 | 0.066 | 0.141 | -0.117 | -0.025 | 0.127 |
| 97.8 | A | 0.008 | 0.104 | 0.112 | 0.062 | 0.007 | 0.069 |
| 98.8 | A | 0.024 | -0.020 | -0.078 | 0.015 | 0.067 | -0.019 |
| 99.6 | A | 0.009 | -0.047 | -0.110 | 0.065 | -0.111 | -0.027 |
| 100.6 | A | 0.097 | 0.035 | 0.034 | -0.003 | -0.034 | -0.106 |
| 103.9 | A | 0.085 | 0.284 | 0.323 | 0.069 | -0.069 | -0.049 |
| 106.1 | A | -0.009 | 0.028 | 0.041 | -0.315 | -0.049 | -0.064 |
| 107.6 | A | 0.092 | 0.337 | 0.060 | -0.005 | -0.039 | 0.091 |
| 108.6 | A | 0.097 | 0.313 | 0.065 | -0.017 | -0.005 | 0.090 |
| 111.0 | A | 0.050 | -0.085 | -0.377 | -0.046 | -0.007 | 0.173 |
| 112.9 | A | -0.034 | -0.084 | -0.147 | 0.179 | -0.110 | 0.010 |
| 114.1 | A | 0.115 | 0.004 | 0.066 | 0.134 | -0.074 | -0.063 |
| 115.6 | A | -0.017 | -0.131 | -0.077 | -0.004 | 0.004 | -0.005 |
| 116.4 | A | -0.051 | -0.127 | -0.048 | 0.004 | -0.003 | 0.079 |
| 119.2 | A | -0.230 | -0.311 | -0.149 | -0.033 | -0.076 | 0.133 |
| 122.6 | A | 0.162 | -0.056 | 0.117 | -0.233 | 0.079 | 0.018 |
| 123.9 | A | -0.238 | -0.155 | -0.090 | 0.315 | 0.199 | 0.048 |
| 124.9 | A | 0.315 | 0.014 | 0.310 | 0.302 | -0.006 | 0.000 |
| 125.0 | A | 0.085 | -0.022 | -0.033 | 0.055 | 0.038 | -0.017 |
| 128.1 | A | 0.042 | -0.012 | 0.041 | 0.123 | -0.067 | -0.017 |
| 128.4 | A | 0.266 | 0.303 | -0.017 | -0.159 | -0.019 | -0.069 |
| 130.9 | A | -0.087 | -0.308 | 0.221 | -0.108 | -0.058 | 0.116 |
| 136.5 | A | 0.074 | 0.074 | 0.045 | 0.048 | 0.000 | -0.017 |
| 141.8 | A | -0.084 | -0.067 | -0.055 | -0.030 | 0.034 | 0.028 |
| 144.5 | A | 0.284 | 0.181 | 0.437 | 0.058 | -0.263 | -0.014 |
| 144.9 | A | -0.479 | -0.340 | -0.576 | -0.061 | 0.012 | -0.030 |
| 148.2 | A | -0.353 | -0.278 | -0.442 | -0.186 | 0.117 | -0.026 |
| 150.5 | A | 0.169 | 0.055 | 0.351 | -0.341 | -0.023 | -0.031 |
| 153.6 | A | -0.092 | -0.153 | 0.128 | 0.442 | 0.492 | -0.105 |
| 156.2 | A | 0.083 | 0.236 | 0.180 | 0.379 | 0.424 | 0.006 |
| 157.4 | A | -0.148 | -0.259 | -0.157 | -0.040 | -0.318 | -0.040 |
| 161.0 | A | -0.220 | -0.323 | -0.227 | -0.025 | -0.124 | -0.038 |
| 162.5 | A | 0.088 | 0.109 | 0.083 | -0.291 | 0.041 | 0.062 |
| 165.1 | A | 0.178 | 0.126 | 0.072 | 0.504 | -0.009 | 0.038 |
| 170.0 | A | -0.049 | 0.019 | -0.027 | 0.021 | 0.013 | 0.056 |
| 170.8 | A | 0.004 | -0.121 | -0.015 | -0.261 | 0.288 | 0.074 |
| 173.0 | A | 0.267 | -0.227 | 0.159 | -0.068 | 0.354 | 0.035 |
| 175.7 | A | -0.074 | 0.006 | 0.221 | -0.142 | 0.067 | 0.082 |
| 176.2 | A | -0.193 | 0.004 | 0.069 | 0.055 | -0.190 | 0.029 |
| 177.4 | A | -0.111 | 0.293 | 0.066 | 0.153 | 0.151 | -0.054 |
| 179.7 | A | 0.085 | -0.291 | -0.113 | -0.017 | 0.207 | 0.094 |
| 181.7 | A | -0.141 | -0.246 | -0.130 | 0.091 | 0.124 | 0.078 |
| 183.4 | A | -0.065 | -0.484 | -0.066 | 0.026 | -0.156 | 0.178 |
| 186.2 | A | -0.745 | 0.787 | 0.574 | 0.185 | 0.047 | 0.415 |
| 186.9 | A | 0.753 | -1.240 | -0.581 | 0.167 | -0.087 | -0.153 |
| 191.3 | A | 0.417 | -0.619 | -0.510 | 0.244 | 0.333 | -0.116 |
| 194.3 | A | 0.399 | -0.150 | 0.095 | -0.015 | -0.104 | -0.038 |
| 194.5 | A | -0.260 | 0.825 | 0.721 | 0.064 | 0.039 | 0.117 |
| 198.9 | A | 0.047 | 0.039 | -0.218 | 0.134 | 0.494 | -0.095 |
| 199.6 | A | 0.209 | -0.053 | 0.417 | 0.126 | 0.340 | -0.061 |
| 203.2 | A | 0.553 | 0.576 | 0.977 | 0.092 | 0.389 | -0.163 |
| 204.0 | A | 0.466 | 0.840 | 1.007 | -0.022 | -0.496 | -0.122 |
| 209.8 | A | 0.128 | 0.323 | -0.032 | 0.041 | -0.007 | 0.128 |
| 212.3 | A | -0.241 | 0.962 | 0.115 | -0.005 | 0.071 | 0.388 |
| 219.8 | A | 0.626 | -0.187 | 0.243 | 0.226 | 0.233 | -0.153 |
| 220.0 | A | -0.529 | -0.451 | -0.041 | 0.225 | 0.133 | 0.051 |
| 224.5 | A | 0.118 | -0.388 | 0.268 | 0.019 | 0.365 | 0.024 |
| 228.4 | A | -0.817 | 0.649 | -1.124 | 0.008 | 0.132 | 0.081 |
| 229.9 | A | -0.238 | -0.082 | -0.129 | -0.112 | -0.144 | -0.020 |
| 231.4 | A | -0.581 | 0.628 | -1.306 | 0.030 | -0.096 | -0.091 |
| 233.2 | A | -0.069 | 0.463 | -0.407 | 0.145 | -0.067 | -0.108 |
| 236.1 | A | -0.055 | 0.039 | -0.108 | -0.252 | 0.053 | 0.011 |
| 238.9 | A | -0.334 | 0.267 | -0.479 | 0.045 | -0.120 | -0.001 |
| 241.8 | A | 0.013 | 0.310 | -0.092 | -0.560 | 0.063 | -0.125 |
| 243.9 | A | 0.126 | -0.078 | 0.096 | -0.229 | -0.035 | -0.035 |
| 249.7 | A | 0.078 | 0.024 | -0.093 | -0.209 | 0.288 | -0.134 |
| 252.4 | A | 0.022 | -0.029 | 0.264 | -0.181 | -0.647 | 0.097 |
| 256.5 | A | -0.243 | -0.069 | -0.271 | -0.064 | 0.009 | 0.039 |
| 261.6 | A | -0.868 | 0.398 | -0.933 | -0.063 | 0.027 | -0.085 |
| 265.4 | A | -0.365 | 0.098 | -0.097 | 0.006 | 0.092 | 0.095 |
| 266.0 | A | 0.455 | -0.096 | 0.199 | -0.035 | 0.092 | 0.004 |
| 267.5 | A | 0.659 | -0.129 | -0.384 | 0.042 | 0.040 | -0.202 |
| 269.0 | A | 1.149 | 0.190 | 0.216 | -0.007 | -0.104 | -0.273 |
| 274.3 | A | 0.149 | 0.035 | -0.178 | 0.138 | 0.041 | 0.025 |
| 278.4 | A | 0.228 | 0.125 | 0.284 | 0.028 | 0.012 | 0.003 |
| 281.8 | A | -0.130 | 0.052 | -0.536 | -0.028 | 0.106 | 0.013 |
| 282.4 | A | 0.110 | -0.125 | 0.374 | 0.102 | -0.069 | 0.043 |
| 284.0 | A | 0.210 | 0.214 | -0.345 | -0.009 | -0.104 | 0.080 |
| 288.7 | A | 0.088 | 0.108 | 0.029 | 0.028 | 0.045 | 0.011 |
| 291.4 | A | 0.189 | 0.198 | -0.241 | 0.417 | 0.427 | -0.027 |
| 297.9 | A | -1.208 | -1.218 | -0.992 | 0.066 | -0.582 | -0.463 |
| 305.3 | A | 0.640 | 0.492 | -0.108 | -0.365 | -0.221 | 0.309 |
| 305.6 | A | -1.049 | -0.992 | -0.083 | 0.358 | 0.524 | -0.508 |
| 310.9 | A | -0.177 | -0.123 | -0.344 | -0.312 | -0.045 | 0.040 |
| 312.6 | A | -0.042 | 0.039 | 0.705 | -0.552 | -0.385 | -0.096 |
| 316.8 | A | 0.109 | -0.096 | -0.085 | 0.765 | 0.539 | 0.013 |
| 318.1 | A | 0.143 | 0.682 | 1.805 | -0.301 | -0.199 | -0.063 |
| 324.8 | A | 0.030 | 0.369 | 0.824 | 0.092 | 0.067 | 0.209 |
| 326.5 | A | -0.352 | 0.882 | 0.213 | 0.190 | 0.005 | 0.450 |
| 328.4 | A | 0.638 | 0.319 | 1.613 | -0.122 | -0.215 | -0.032 |
| 331.2 | A | -0.648 | 0.180 | -0.743 | -0.185 | 0.081 | 0.313 |
| 332.1 | A | 0.061 | -0.126 | 0.460 | -0.093 | 0.173 | -0.171 |
| 336.4 | A | -0.169 | -0.166 | -0.083 | -0.417 | -0.508 | 0.038 |
| 347.5 | A | 0.222 | 0.650 | 0.671 | 0.808 | 0.794 | -0.024 |
| 352.8 | A | 0.129 | -0.232 | -0.626 | -0.813 | -0.577 | 0.261 |
| 353.8 | A | -0.318 | 0.177 | 0.354 | -0.746 | -0.518 | -0.252 |
| 361.9 | A | -0.534 | -0.412 | -0.581 | -0.477 | -0.423 | -0.012 |
| 366.0 | A | 0.233 | 0.333 | 0.061 | 0.538 | 0.329 | 0.033 |
| 369.0 | A | -0.527 | -1.168 | -1.259 | -0.469 | -0.296 | 0.316 |
| 375.0 | A | -0.554 | -1.022 | -0.984 | 0.451 | 0.333 | 0.112 |
| 376.6 | A | -0.162 | -0.130 | 0.461 | -0.300 | 0.026 | -0.269 |
| 383.9 | A | -0.463 | -0.446 | 0.027 | -0.346 | -0.355 | -0.065 |
| 388.4 | A | -0.136 | 0.044 | -0.023 | -0.631 | -0.254 | 0.005 |
| 390.7 | A | -0.802 | -0.604 | -0.780 | -0.014 | 0.576 | 0.163 |
| 397.5 | A | -0.944 | 0.254 | -0.716 | -0.169 | -0.253 | 0.005 |
| 403.0 | A | -0.626 | -0.111 | -0.095 | -0.251 | 0.063 | -0.009 |
| 406.6 | A | 0.572 | 0.354 | 0.067 | -0.263 | -0.252 | -0.083 |
| 414.4 | A | -0.589 | -0.168 | -0.510 | 0.385 | -0.059 | -0.101 |
| 416.3 | A | -0.467 | -0.477 | -0.032 | 0.077 | -0.225 | 0.063 |
| 421.1 | A | 0.617 | 0.543 | -0.842 | 0.110 | 0.196 | -0.033 |
| 424.5 | A | -1.063 | -0.694 | -0.948 | -0.308 | -0.558 | -0.181 |
| 433.0 | A | 0.734 | 0.327 | 0.579 | -1.165 | -1.362 | 0.055 |
| 440.0 | A | -0.551 | -0.395 | -0.220 | 0.150 | 0.158 | 0.055 |
| 458.3 | A | -1.463 | -1.787 | 0.022 | -0.115 | -0.038 | -0.088 |
| 463.3 | A | 0.131 | 0.069 | -0.003 | -0.179 | -0.027 | 0.033 |
| 468.2 | A | -0.259 | 0.009 | -0.524 | 1.033 | 0.571 | -0.023 |
| 476.1 | A | 0.616 | 0.434 | 0.789 | 0.450 | 0.075 | 0.033 |
| 477.9 | A | 1.059 | 0.665 | 1.298 | 0.744 | 0.205 | 0.079 |
| 496.8 | A | -0.482 | -0.219 | -0.160 | -0.119 | 0.001 | -0.224 |
| 507.4 | A | -0.008 | 0.106 | -0.032 | -0.061 | -0.102 | -0.074 |
| 521.8 | A | 2.136 | 0.276 | 0.404 | -0.029 | -0.115 | 1.196 |
| 524.3 | A | -0.019 | 0.039 | 0.039 | -0.653 | 0.440 | -0.174 |
| 529.3 | A | -0.463 | -0.111 | -0.019 | -0.140 | 0.057 | -0.288 |
| 542.4 | A | 0.169 | 0.820 | 0.870 | -0.295 | 0.109 | -0.331 |
| 561.4 | A | 0.980 | 0.989 | 0.778 | 0.042 | 0.026 | 0.200 |
| 568.2 | A | 0.259 | 0.360 | 0.338 | -0.134 | -0.013 | -0.028 |
| 581.3 | A | -0.318 | -0.301 | -0.302 | -0.195 | 0.109 | -0.172 |
| 601.1 | A | -0.132 | -0.438 | -0.357 | -0.146 | -0.143 | -0.228 |
| 624.7 | A | 7.334 | 7.554 | 6.565 | -0.332 | 0.242 | 0.617 |
| 646.2 | A | -0.165 | -0.111 | -0.183 | 2.271 | -1.958 | -0.009 |
| 648.0 | A | 0.921 | 1.258 | 1.018 | 1.477 | -1.215 | -0.037 |
| 669.7 | A | -0.011 | -0.999 | -2.023 | -0.866 | 0.050 | 0.923 |
| 675.9 | A | -0.387 | -1.643 | -3.014 | 0.017 | 0.071 | 1.091 |
| 679.9 | A | -1.175 | -0.472 | -0.514 | 0.692 | -0.681 | -0.371 |
| 702.6 | A | 2.351 | 2.396 | 3.211 | -0.058 | 0.229 | -0.221 |
| 718.0 | A | 0.349 | 0.426 | 0.344 | 1.252 | -0.681 | 0.054 |
| 748.4 | A | -0.785 | 0.736 | 2.159 | -0.642 | 0.223 | -1.368 |
| 760.5 | A | -2.147 | -1.837 | -2.446 | -0.007 | 0.036 | -0.033 |
| 769.1 | A | -0.891 | -0.572 | -0.694 | -0.037 | -0.164 | -0.189 |
| 775.3 | A | -2.072 | -1.419 | -1.248 | -0.473 | 0.586 | -0.421 |
| 785.6 | A | 0.766 | -0.608 | 0.429 | -0.103 | 0.106 | 0.471 |
| 798.6 | A | -0.725 | -1.991 | -1.065 | -0.041 | 0.136 | 0.525 |
| 803.6 | A | -0.648 | 0.698 | -0.366 | -0.362 | 0.245 | -0.637 |
| 806.7 | A | 0.457 | 0.701 | 0.705 | -0.641 | 0.189 | -0.119 |
| 813.0 | A | -0.271 | -0.242 | -0.287 | -0.280 | 0.122 | -0.108 |
| 822.0 | A | -1.388 | -2.293 | -1.460 | 0.071 | 0.003 | 0.291 |
| 843.3 | A | -0.160 | -0.361 | -0.245 | -1.861 | 0.864 | 0.241 |
| 845.4 | A | -0.561 | -0.263 | -0.410 | 0.007 | -0.216 | 0.091 |
| 856.4 | A | -1.574 | -1.591 | -1.717 | -2.864 | 1.405 | -0.205 |
| 862.3 | A | -3.541 | -3.626 | -3.421 | 1.089 | -0.471 | -0.495 |
| 872.6 | A | -0.299 | -0.035 | -0.813 | 0.148 | -0.047 | 0.158 |
| 880.0 | A | 1.875 | 0.943 | 1.356 | 0.392 | -0.112 | 0.553 |
| 881.1 | A | -0.984 | -1.013 | -0.852 | 0.154 | -0.034 | -0.324 |
| 891.9 | A | 2.788 | 3.050 | 3.099 | 0.024 | -0.058 | 0.607 |
| 991.9 | A | -0.372 | -1.799 | -0.603 | 0.021 | -0.163 | 0.328 |
| 1007.8 | A | 0.118 | -0.150 | -0.100 | -0.880 | -0.610 | 0.017 |
| 1022.6 | A | 0.316 | 0.315 | 0.458 | -1.275 | -0.958 | -0.191 |

## The lines of a powder

A powder sees only a tensor's mean a and its anisotropy γ, summed in squares over any partners. The activity, here for each primitive cell, is 45a² + 7γ², and the depolarisation ratio is 3γ²/(45a² + 4γ²), which is 0.75 unless the mode keeps the whole symmetry. For the strongest line, at 625 cm⁻¹ (A), a² = 51.1331 and γ² = 2.4590 Å⁴/amu, so 45a² + 7γ² = 2318.20. A line's area is the activity times (ν₀ − ν)⁴ (n + 1)/ν, where ν₀ is the laser's 18,797 cm⁻¹ and n is the mode's occupation, here 0.053 at 300 K. These modes include polar ones. Light that is sent straight back makes a wave along its own path, whose field mixes those modes and moves some of their scattering to other frequencies. So the waves were found for 300 directions, and each one's scattering was shared among the modes that it is made of, with a weight of 1/(1 + (Δ/15 cm⁻¹)⁴) for its distance Δ from each. That usually lowers a polar line's activity, and mixing can raise it. The depolarisation ratios are those of the plain tensors. For this line the activity that is seen becomes 2282.58. As the share of the light that is sent straight back, this line's is 284 × 10⁻⁹ per cm and steradian.

| cm⁻¹ | Symmetry | a² | γ² | Activity (Å⁴/amu) | Activity seen | Depolarisation | Area (strongest = 100) | Kinetic energy and motion |
| --- | --- | --- | --- | --- | --- | --- | --- | --- |
| 51.4 | A | 0.0001 | 0.0469 | 0.335 | 0.330 | 0.72 | 0.9 | O 65%, Ba 25% |
| 54.3 | A | 0.0001 | 0.0238 | 0.170 | 0.299 | 0.72 | 0.7 | Ba 84% |
| 58.7 | A | 0.0005 | 0.140 | 1.00 | 0.879 | 0.72 | 1.8 | Ba 83% |
| 65.3 | A | 0.0030 | 0.0150 | 0.238 | 0.250 | 0.23 | 0.4 | Ba 75% |
| 66.1 | A | 0.0087 | 0.102 | 1.10 | 1.10 | 0.38 | 1.8 | Ba 85% |
| 67.9 | A | 0.0027 | 0.138 | 1.09 | 1.08 | 0.61 | 1.7 | Ba 76% |
| 73.6 | A | 0.0003 | 0.0137 | 0.108 | 0.110 | 0.61 | 0.1 | Ba 88% |
| 76.7 | A | 0.0003 | 0.0655 | 0.471 | 0.470 | 0.71 | 0.6 | Ba 84% |
| 78.6 | A | 0.0012 | 0.154 | 1.13 | 1.33 | 0.69 | 1.6 | Ba 75%, O 15% |
| 78.9 | A | 0.0022 | 0.0806 | 0.662 | 0.523 | 0.58 | 0.6 | Ba 77% |
| 79.7 | A | 0.0073 | 0.0449 | 0.643 | 0.574 | 0.26 | 0.7 | Ba 75% |
| 83.0 | A | 0.0005 | 0.0071 | 0.0731 | 0.0793 | 0.41 | 0.1 | Ba 85% |
| 84.4 | A | 0.0004 | 0.0062 | 0.0594 | 0.0769 | 0.45 | 0.1 | Ba 87% |
| 85.8 | A | 0.0016 | 0.0207 | 0.217 | 0.272 | 0.40 | 0.3 | Ba 84% |
| 86.2 | A | 0.0050 | 0.0931 | 0.877 | 0.786 | 0.47 | 0.8 | Ba 92% |
| 87.3 | A | 0.0042 | 0.0111 | 0.268 | 0.278 | 0.14 | 0.3 | Ba 71%, Pb 17% |
| 88.3 | A | 0.0008 | 0.0317 | 0.257 | 0.262 | 0.59 | 0.3 | Ba 85% |
| 90.1 | A | 0.0001 | 0.111 | 0.783 | 0.789 | 0.74 | 0.7 | Ba 83% |
| 92.8 | A | 0 | 0.0058 | 0.0406 | 0.0419 | 0.75 | 0.0 | Ba 64%, Pb 22% |
| 95.8 | A | 0.0577 | 0.214 | 4.10 | 4.16 | 0.19 | 3.4 | Ba 73%, O 19% |
| 97.1 | A | 0.0047 | 0.107 | 0.959 | 0.960 | 0.50 | 0.8 | Ba 80% |
| 97.8 | A | 0.0056 | 0.0362 | 0.505 | 0.427 | 0.27 | 0.3 | Ba 72%, Pb 17% |
| 98.8 | A | 0.0006 | 0.0231 | 0.189 | 0.224 | 0.58 | 0.2 | Ba 80% |
| 99.6 | A | 0.0024 | 0.0625 | 0.547 | 0.538 | 0.52 | 0.4 | Ba 87% |
| 100.6 | A | 0.0031 | 0.0410 | 0.424 | 0.494 | 0.41 | 0.4 | Ba 79% |
| 103.9 | A | 0.0532 | 0.0846 | 2.99 | 2.94 | 0.09 | 2.1 | Ba 84% |
| 106.1 | A | 0.0004 | 0.320 | 2.26 | 2.18 | 0.74 | 1.5 | Ba 62%, O 30% |
| 107.6 | A | 0.0266 | 0.0982 | 1.88 | 2.20 | 0.19 | 1.5 | Ba 84% |
| 108.6 | A | 0.0251 | 0.0794 | 1.69 | 1.40 | 0.16 | 0.9 | Ba 82% |
| 111.0 | A | 0.0189 | 0.239 | 2.53 | 2.62 | 0.40 | 1.7 | Ba 91% |
| 112.9 | A | 0.0078 | 0.142 | 1.34 | 1.40 | 0.46 | 0.9 | Ba 63% |
| 114.1 | A | 0.0038 | 0.0915 | 0.812 | 0.839 | 0.51 | 0.5 | Ba 64% |
| 115.6 | A | 0.0056 | 0.0099 | 0.319 | 0.428 | 0.10 | 0.3 | Ba 72% |
| 116.4 | A | 0.0057 | 0.0250 | 0.430 | 0.436 | 0.21 | 0.3 | Ba 44%, Pb 37% |
| 119.2 | A | 0.0529 | 0.0934 | 3.03 | 2.87 | 0.10 | 1.6 | Ba 83% |
| 122.6 | A | 0.0056 | 0.222 | 1.80 | 1.67 | 0.58 | 0.9 | Ba 52%, O 32% |
| 123.9 | A | 0.0260 | 0.441 | 4.26 | 4.23 | 0.45 | 2.2 | O 53%, Zr 18%, Ba 17% |
| 124.9 | A | 0.0453 | 0.363 | 4.58 | 3.91 | 0.31 | 2.0 | Ba 57%, O 24% |
| 125.0 | A | 0.0001 | 0.0271 | 0.195 | 1.24 | 0.72 | 0.6 | O 28%, Ba 24%, Pb 20% |
| 128.1 | A | 0.0006 | 0.0624 | 0.462 | 0.889 | 0.68 | 0.4 | O 34%, Ba 32%, Pb 18% |
| 128.4 | A | 0.0338 | 0.183 | 2.80 | 2.24 | 0.24 | 1.1 | Ba 44%, O 30%, Pb 17% |
| 130.9 | A | 0.0034 | 0.298 | 2.23 | 2.00 | 0.67 | 0.9 | Ba 47%, O 31% |
| 136.5 | A | 0.0042 | 0.0087 | 0.248 | 0.313 | 0.12 | 0.1 | O 57%, Ba 24% |
| 141.8 | A | 0.0047 | 0.0092 | 0.277 | 0.422 | 0.11 | 0.2 | Ba 49%, O 23%, Pb 22% |
| 144.5 | A | 0.0905 | 0.269 | 5.95 | 7.64 | 0.16 | 3.1 | O 38%, Ba 35% |
| 144.9 | A | 0.216 | 0.0566 | 10.1 | 10.3 | 0.02 | 4.1 | O 52%, Ba 25% |
| 148.2 | A | 0.128 | 0.168 | 6.94 | 5.39 | 0.08 | 2.1 | O 65% |
| 150.5 | A | 0.0366 | 0.420 | 4.59 | 3.86 | 0.38 | 1.4 | O 41%, Ge 24%, Ba 18% |
| 153.6 | A | 0.0015 | 1.41 | 9.95 | 10.2 | 0.74 | 3.7 | O 62%, Ba 23% |
| 156.2 | A | 0.0278 | 0.987 | 8.16 | 7.44 | 0.57 | 2.6 | O 38%, Ba 28%, Pb 20% |
| 157.4 | A | 0.0353 | 0.325 | 3.86 | 4.06 | 0.34 | 1.4 | O 49%, Ba 25%, Ge 16% |
| 161.0 | A | 0.0659 | 0.0622 | 3.40 | 3.14 | 0.06 | 1.0 | O 54% |
| 162.5 | A | 0.0087 | 0.271 | 2.29 | 3.43 | 0.55 | 1.1 | O 52%, Ba 16% |
| 165.1 | A | 0.0158 | 0.774 | 6.13 | 5.02 | 0.61 | 1.6 | O 62% |
| 170.0 | A | 0.0004 | 0.0150 | 0.121 | 1.40 | 0.59 | 0.4 | O 56% |
| 170.8 | A | 0.0019 | 0.484 | 3.48 | 2.58 | 0.72 | 0.8 | O 60% |
| 173.0 | A | 0.0044 | 0.597 | 4.38 | 3.89 | 0.69 | 1.1 | O 57%, Ge 23% |
| 175.7 | A | 0.0026 | 0.164 | 1.26 | 1.39 | 0.64 | 0.4 | O 73% |
| 176.2 | A | 0.0016 | 0.176 | 1.30 | 1.99 | 0.68 | 0.6 | O 47%, Ti 17% |
| 177.4 | A | 0.0068 | 0.270 | 2.20 | 2.64 | 0.58 | 0.7 | O 66% |
| 179.7 | A | 0.0113 | 0.262 | 2.34 | 2.74 | 0.51 | 0.8 | O 63% |
| 181.7 | A | 0.0298 | 0.101 | 2.05 | 2.84 | 0.17 | 0.8 | O 74% |
| 183.4 | A | 0.0422 | 0.346 | 4.32 | 5.85 | 0.32 | 1.6 | O 58% |
| 186.2 | A | 0.0422 | 2.69 | 20.7 | 20.6 | 0.64 | 5.4 | O 70% |
| 186.9 | A | 0.127 | 3.27 | 28.6 | 22.3 | 0.52 | 5.8 | O 70% |
| 191.3 | A | 0.0563 | 1.53 | 13.2 | 13.7 | 0.53 | 3.4 | O 75% |
| 194.3 | A | 0.0132 | 0.264 | 2.44 | 6.24 | 0.48 | 1.5 | O 74% |
| 194.5 | A | 0.184 | 1.13 | 16.2 | 10.6 | 0.27 | 2.6 | O 78% |
| 198.9 | A | 0.0020 | 0.882 | 6.26 | 8.64 | 0.73 | 2.0 | O 65% |
| 199.6 | A | 0.0364 | 0.572 | 5.65 | 6.25 | 0.44 | 1.4 | O 74% |
| 203.2 | A | 0.493 | 0.730 | 27.3 | 25.8 | 0.09 | 5.8 | O 72% |
| 204.0 | A | 0.594 | 1.01 | 33.8 | 27.9 | 0.10 | 6.2 | O 71% |
| 209.8 | A | 0.0194 | 0.149 | 1.92 | 6.64 | 0.30 | 1.4 | O 71% |
| 212.3 | A | 0.0777 | 1.61 | 14.8 | 11.1 | 0.49 | 2.3 | O 81% |
| 219.8 | A | 0.0516 | 0.884 | 8.51 | 7.69 | 0.45 | 1.5 | O 73% |
| 220.0 | A | 0.116 | 0.418 | 8.14 | 7.97 | 0.18 | 1.6 | O 67%, Ge 22% |
| 224.5 | A | 0 | 0.758 | 5.30 | 4.84 | 0.75 | 0.9 | O 76% |
| 228.4 | A | 0.185 | 2.77 | 27.7 | 28.9 | 0.43 | 5.4 | O 78% |
| 229.9 | A | 0.0223 | 0.120 | 1.85 | 5.07 | 0.24 | 0.9 | O 74% |
| 231.4 | A | 0.176 | 2.92 | 28.4 | 23.2 | 0.45 | 4.2 | O 77% |
| 233.2 | A | 0 | 0.689 | 4.82 | 5.19 | 0.75 | 0.9 | O 76% |
| 236.1 | A | 0.0017 | 0.215 | 1.59 | 2.99 | 0.69 | 0.5 | O 75% |
| 238.9 | A | 0.0331 | 0.519 | 5.12 | 4.28 | 0.44 | 0.7 | O 81% |
| 241.8 | A | 0.0059 | 1.13 | 8.17 | 6.93 | 0.71 | 1.2 | O 76% |
| 243.9 | A | 0.0023 | 0.202 | 1.52 | 2.27 | 0.66 | 0.4 | O 72% |
| 249.7 | A | 0 | 0.456 | 3.19 | 3.14 | 0.75 | 0.5 | O 61%, Zr 20% |
| 252.4 | A | 0.0073 | 1.46 | 10.5 | 9.56 | 0.71 | 1.5 | O 63%, Zr 31% |
| 256.5 | A | 0.0379 | 0.0527 | 2.07 | 2.61 | 0.08 | 0.4 | O 66% |
| 261.6 | A | 0.219 | 1.72 | 21.9 | 21.1 | 0.31 | 3.2 | O 85% |
| 265.4 | A | 0.0147 | 0.214 | 2.16 | 1.98 | 0.42 | 0.3 | O 78% |
| 266.0 | A | 0.0346 | 0.257 | 3.36 | 6.21 | 0.30 | 0.9 | O 83% |
| 267.5 | A | 0.0024 | 1.02 | 7.25 | 8.92 | 0.73 | 1.3 | O 78% |
| 269.0 | A | 0.269 | 1.15 | 20.2 | 14.4 | 0.21 | 2.1 | O 76%, Zr 17% |
| 274.3 | A | 0 | 0.147 | 1.03 | 1.82 | 0.75 | 0.3 | O 57%, Zr 26% |
| 278.4 | A | 0.0450 | 0.0222 | 2.18 | 2.73 | 0.03 | 0.4 | O 75% |
| 281.8 | A | 0.0418 | 0.309 | 4.04 | 3.32 | 0.30 | 0.4 | O 69%, Zr 22% |
| 282.4 | A | 0.0143 | 0.238 | 2.31 | 3.39 | 0.45 | 0.5 | O 76%, Zr 18% |
| 284.0 | A | 0.0007 | 0.363 | 2.57 | 3.10 | 0.73 | 0.4 | O 80% |
| 288.7 | A | 0.0056 | 0.0139 | 0.349 | 4.09 | 0.14 | 0.5 | O 84% |
| 291.4 | A | 0.0024 | 1.26 | 8.91 | 9.00 | 0.73 | 1.1 | O 76%, Zr 18% |
| 297.9 | A | 1.30 | 1.72 | 70.5 | 58.9 | 0.08 | 7.3 | O 85% |
| 305.3 | A | 0.117 | 1.31 | 14.4 | 19.7 | 0.37 | 2.3 | O 82% |
| 305.6 | A | 0.501 | 2.87 | 42.6 | 31.4 | 0.25 | 3.7 | O 79% |
| 310.9 | A | 0.0460 | 0.343 | 4.47 | 9.97 | 0.30 | 1.2 | O 86% |
| 312.6 | A | 0.0547 | 1.89 | 15.7 | 12.7 | 0.57 | 1.4 | O 65%, Ti 24% |
| 316.8 | A | 0.0006 | 2.67 | 18.7 | 23.7 | 0.75 | 2.7 | O 60%, Ti 22% |
| 318.1 | A | 0.768 | 2.56 | 52.5 | 41.5 | 0.17 | 4.6 | O 83% |
| 324.8 | A | 0.166 | 0.646 | 12.0 | 18.2 | 0.19 | 2.0 | O 84% |
| 326.5 | A | 0.0612 | 1.86 | 15.8 | 20.7 | 0.55 | 2.2 | O 88% |
| 328.4 | A | 0.734 | 1.55 | 43.9 | 35.3 | 0.12 | 3.8 | O 90% |
| 331.2 | A | 0.163 | 1.19 | 15.7 | 12.1 | 0.29 | 1.3 | O 86% |
| 332.1 | A | 0.0173 | 0.471 | 4.08 | 7.44 | 0.53 | 0.8 | O 75% |
| 336.4 | A | 0.0194 | 1.31 | 10.0 | 10.5 | 0.64 | 1.1 | O 81% |
| 347.5 | A | 0.264 | 4.05 | 40.2 | 27.8 | 0.43 | 2.7 | O 76% |
| 352.8 | A | 0.0591 | 3.61 | 28.0 | 27.6 | 0.63 | 2.6 | O 76% |
| 353.8 | A | 0.0050 | 3.03 | 21.4 | 24.1 | 0.74 | 2.3 | O 75% |
| 361.9 | A | 0.259 | 1.24 | 20.3 | 25.2 | 0.22 | 2.3 | O 89% |
| 366.0 | A | 0.0437 | 1.25 | 10.7 | 14.9 | 0.54 | 1.4 | O 83% |
| 369.0 | A | 0.970 | 1.70 | 55.5 | 35.9 | 0.10 | 3.2 | O 87% |
| 375.0 | A | 0.728 | 1.18 | 41.1 | 26.9 | 0.09 | 2.4 | O 84% |
| 376.6 | A | 0.0032 | 0.859 | 6.16 | 15.2 | 0.72 | 1.3 | O 89% |
| 383.9 | A | 0.0865 | 0.981 | 10.8 | 13.1 | 0.38 | 1.1 | O 82% |
| 388.4 | A | 0.0015 | 1.41 | 9.95 | 12.0 | 0.74 | 1.0 | O 85% |
| 390.7 | A | 0.531 | 1.11 | 31.7 | 27.9 | 0.12 | 2.3 | O 79% |
| 397.5 | A | 0.220 | 1.49 | 20.3 | 17.1 | 0.28 | 1.4 | O 88% |
| 403.0 | A | 0.0769 | 0.473 | 6.77 | 14.3 | 0.27 | 1.1 | O 76% |
| 406.6 | A | 0.110 | 0.611 | 9.21 | 11.8 | 0.25 | 0.9 | O 81% |
| 414.4 | A | 0.179 | 0.637 | 12.5 | 9.27 | 0.18 | 0.7 | O 77% |
| 416.3 | A | 0.106 | 0.375 | 7.40 | 8.01 | 0.18 | 0.6 | O 78% |
| 421.1 | A | 0.0113 | 2.18 | 15.8 | 16.3 | 0.71 | 1.2 | O 83% |
| 424.5 | A | 0.813 | 1.42 | 46.6 | 48.3 | 0.10 | 3.6 | O 91% |
| 433.0 | A | 0.299 | 9.77 | 81.9 | 74.5 | 0.56 | 5.3 | O 94% |
| 440.0 | A | 0.151 | 0.234 | 8.44 | 5.63 | 0.09 | 0.4 | O 87% |
| 458.3 | A | 1.16 | 2.86 | 72.1 | 68.3 | 0.14 | 4.5 | O 70%, Si 28% |
| 463.3 | A | 0.0043 | 0.116 | 1.00 | 1.53 | 0.53 | 0.1 | O 67%, Si 30% |
| 468.2 | A | 0.0667 | 4.39 | 33.7 | 34.4 | 0.64 | 2.2 | O 75%, Si 24% |
| 476.1 | A | 0.376 | 0.721 | 22.0 | 20.7 | 0.11 | 1.3 | O 74%, Si 22% |
| 477.9 | A | 1.01 | 2.11 | 60.4 | 55.8 | 0.12 | 3.5 | O 71%, Si 24% |
| 496.8 | A | 0.0824 | 0.281 | 5.68 | 5.54 | 0.17 | 0.3 | O 96% |
| 507.4 | A | 0.0005 | 0.0754 | 0.550 | 3.33 | 0.70 | 0.2 | O 78%, Si 21% |
| 521.8 | A | 0.881 | 7.57 | 92.7 | 86.6 | 0.32 | 4.8 | O 87% |
| 524.3 | A | 0.0004 | 1.95 | 13.7 | 14.3 | 0.75 | 0.8 | O 59%, Si 40% |
| 529.3 | A | 0.0390 | 0.482 | 5.13 | 5.34 | 0.39 | 0.3 | O 63%, Si 34% |
| 542.4 | A | 0.384 | 1.08 | 24.9 | 18.4 | 0.15 | 1.0 | O 57%, Si 38% |
| 561.4 | A | 0.838 | 0.170 | 38.9 | 23.5 | 0.01 | 1.2 | O 97% |
| 568.2 | A | 0.102 | 0.0653 | 5.03 | 10.2 | 0.04 | 0.5 | O 88% |
| 581.3 | A | 0.0943 | 0.239 | 5.92 | 16.0 | 0.14 | 0.8 | O 96% |
| 601.1 | A | 0.0953 | 0.357 | 6.79 | 11.3 | 0.19 | 0.5 | O 93% |
| 624.7 | A | 51.1 | 2.46 | 2318 | 2283 | 0.00 | 100.0 | O 92% |
| 646.2 | A | 0.0235 | 27.0 | 190 | 197 | 0.74 | 8.3 | O 91% |
| 648.0 | A | 1.14 | 11.1 | 129 | 114 | 0.35 | 4.8 | O 92% |
| 669.7 | A | 1.02 | 7.85 | 101 | 126 | 0.30 | 5.1 | O 93% |
| 675.9 | A | 2.83 | 8.77 | 189 | 95.5 | 0.16 | 3.8 | O 92% |
| 679.9 | A | 0.519 | 3.71 | 49.3 | 78.7 | 0.29 | 3.1 | O 83% |
| 702.6 | A | 7.04 | 1.02 | 324 | 244 | 0.01 | 9.2 | O 84% |
| 718.0 | A | 0.139 | 6.11 | 49.0 | 80.3 | 0.60 | 2.9 | O 75%, Ti 22% |
| 748.4 | A | 0.495 | 13.5 | 117 | 83.0 | 0.53 | 2.9 | O 84% |
| 760.5 | A | 4.59 | 0.286 | 209 | 146 | 0.00 | 5.0 | O 81% |
| 769.1 | A | 0.517 | 0.270 | 25.1 | 57.7 | 0.03 | 1.9 | O 83% |
| 775.3 | A | 2.50 | 2.80 | 132 | 112 | 0.07 | 3.7 | O 84% |
| 785.6 | A | 0.0383 | 2.27 | 17.6 | 21.4 | 0.63 | 0.7 | O 87% |
| 798.6 | A | 1.59 | 2.18 | 86.7 | 66.9 | 0.08 | 2.1 | O 86% |
| 803.6 | A | 0.0111 | 3.31 | 23.6 | 27.1 | 0.72 | 0.9 | O 87% |
| 806.7 | A | 0.386 | 1.44 | 27.4 | 28.3 | 0.19 | 0.9 | O 89% |
| 813.0 | A | 0.0711 | 0.317 | 5.42 | 22.2 | 0.21 | 0.7 | O 70%, Si 30%; stretches Si–O |
| 822.0 | A | 2.94 | 1.03 | 139 | 107 | 0.02 | 3.3 | O 82% |
| 843.3 | A | 0.0653 | 12.8 | 92.8 | 114 | 0.71 | 3.4 | O 78%, Si 21%; stretches Si–O |
| 845.4 | A | 0.169 | 0.231 | 9.23 | 30.9 | 0.08 | 0.9 | O 84%; stretches Si–O |
| 856.4 | A | 2.65 | 30.7 | 334 | 346 | 0.38 | 10.1 | O 76%, Si 22%; stretches Si–O |
| 862.3 | A | 12.5 | 4.99 | 595 | 453 | 0.03 | 13.2 | O 87%; stretches Si–O |
| 872.6 | A | 0.146 | 0.617 | 10.9 | 31.1 | 0.20 | 0.9 | O 89%; stretches Si–O |
| 880.0 | A | 1.94 | 2.07 | 102 | 94.3 | 0.07 | 2.7 | O 84%; stretches Si–O |
| 881.1 | A | 0.902 | 0.413 | 43.5 | 84.9 | 0.03 | 2.4 | O 83%, Si 16%; stretches Si–O |
| 891.9 | A | 8.87 | 1.20 | 408 | 337 | 0.01 | 9.4 | O 76%, Si 23%; stretches Si–O |
| 991.9 | A | 0.855 | 2.16 | 53.6 | 49.1 | 0.14 | 1.2 | O 52%, Si 47%; stretches Si–O |
| 1007.8 | A | 0.0019 | 3.50 | 24.6 | 36.0 | 0.75 | 0.9 | O 52%, Si 48%; stretches Si–O |
| 1022.6 | A | 0.132 | 7.76 | 60.2 | 47.4 | 0.63 | 1.1 | O 52%, Si 48%; stretches Si–O |

The Raman tensors are static ones, which hold for a laser well below the crystal's electronic transitions. On its k-mesh, r²SCAN+rVV10 gives a gap of 2.72 eV and a smallest direct gap of 2.73 eV. The r²SCAN run for the field gives a gap of 2.73 eV on its own mesh. HSE06 gives 3.77 eV, on the mesh of its run in a field. The laser's 2.33 eV is 0.39 eV below the smallest calculated gap, where the approach to resonance can already strengthen some lines more than others.

These gaps are only a guide to where absorption starts, since semilocal functionals tend to make gaps too small, a k-mesh can miss the band edges, and excitons are left out. The modes' frequencies and symmetries don't depend on the laser, but the strengths are those of scattering far from resonance, and a spectrum measured with this laser may have different ones.

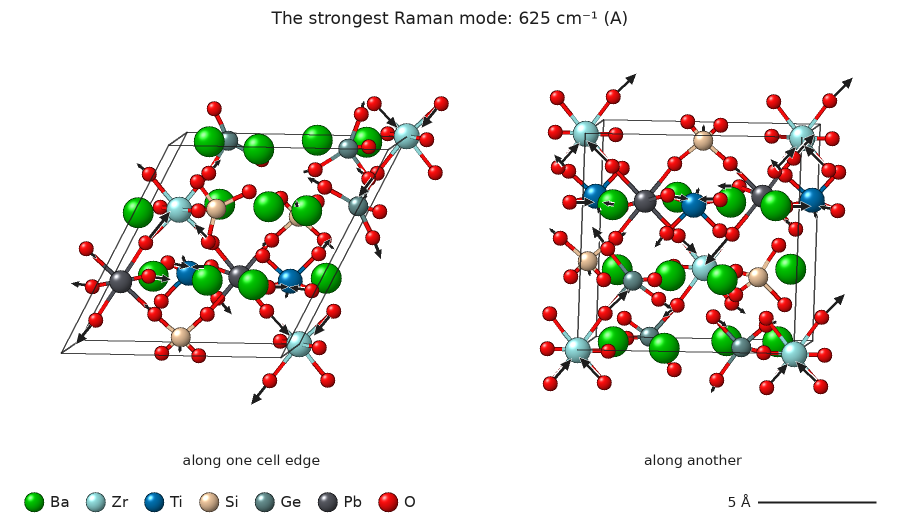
The strongest Raman mode of polymorph F1 of Ba12Zr2Ti2Si3Ge3Pb2O36, at 625 cm⁻¹ (A). Its kinetic energy and motion: O 92%. The arrows give the atoms' displacements, much enlarged and seen along two edges of the cell. Those under 15% of the largest are left out.

With each line a Lorentzian of 6 cm⁻¹, an assumed width, the spectrum's peaks are as follows, in % of the tallest.

| cm⁻¹ | Height |
| --- | --- |
| 59 | 2.9 |
| 67 | 4.3 |
| 79 | 4.2 |
| 87 | 3.3 |
| 96 | 6.1 |
| 107 | 6.5 |
| 124 | 7.4 |
| 145 | 9.8 |
| 154 | 8.6 |
| 186 | 14.7 |
| 204 | 15.0 |
| 220 | 5.7 |
| 230 | 10.4 |
| 252 | 3.2 |
| 262 | 5.0 |
| 268 | 5.2 |
| 283 | 2.5 |
| 298 | 9.0 |
| 306 | 8.4 |
| 318 | 9.3 |
| 328 | 8.6 |
| 348 | 4.7 |
| 353 | 6.3 |
| 362 | 4.5 |
| 369 | 5.5 |
| 375 | 4.9 |
| 384 | 2.8 |
| 390 | 4.0 |
| 397 | 2.7 |
| 403 | 2.5 |
| 424 | 5.1 |
| 433 | 6.2 |
| 458 | 5.1 |
| 468 | 3.3 |
| 478 | 5.0 |
| 497 | 0.7 |
| 508 | 0.7 |
| 522 | 5.5 |
| 542 | 1.4 |
| 562 | 1.6 |
| 568 | 1.1 |
| 582 | 1.4 |
| 625 | 100.0 |
| 647 | 14.0 |
| 670 | 6.8 |
| 676 | 6.5 |
| 702 | 9.7 |
| 718 | 3.6 |
| 748 | 3.5 |
| 760 | 5.7 |
| 769 | 3.4 |
| 775 | 4.6 |
| 785 | 1.5 |
| 799 | 2.9 |
| 804 | 2.3 |
| 813 | 1.6 |
| 822 | 3.8 |
| 844 | 5.1 |
| 857 | 13.4 |
| 862 | 15.7 |
| 880 | 6.2 |
| 892 | 10.0 |
| 992 | 1.3 |
| 1008 | 1.0 |
| 1022 | 1.2 |

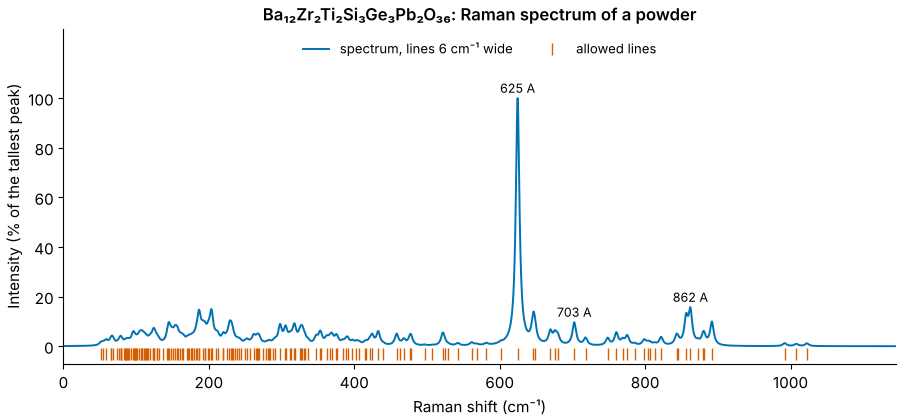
The Stokes Raman spectrum of a powder of polymorph F1 of Ba12Zr2Ti2Si3Ge3Pb2O36, for a laser at 532 nm and 300 K, with resonance left out, with an assumed width of 6 cm⁻¹. The ticks mark every real line that symmetry allows.

## Error bars

The program's estimate of 0.0534 Å² is 0% of the largest slope, 14 Å². An area goes as a slope's square, so the strongest lines' areas are within about 1%, and weak lines' less well.

The error bars are numerical, and rounded up. They leave out the functional's own error, which is usually the larger, and all effects of temperature.

```
Our DFT code, r²SCAN, the Raman tensors by third-order perturbation theory: 60 atoms (P1 at rest), 3×3×3 k-points, 500 eV, 28 s on one NVIDIA H100 GPU
```

## Limits

The polarisability is the static one. Widths are assumed, and overtones and longitudinal lines are left out.
